# Compression and biaxial strain: HfMo3F22, polymorph S2

The nominal charges in HfMo3F22 are Hf +4, Mo +6 and F -1.

## Compression and biaxial strain of HfMo3F22, polymorph S2

The elastic constants hold for small strains. These calculations go further, to see how the crystal stiffens under pressure, which of its bonds give way, and what it would cost to hold it to a substrate. They also follow its gap.

### The set-up

The settings and the unstrained structure are those of the elastic constants: VASP with plane waves up to 600 eV and r²SCAN+rVV10, in a cell of 52 atoms with a 4×2×2 k-mesh. There is no spin polarisation or spin–orbit coupling. Normal stresses first have the finite basis's offset taken off, which the strained cells put at 0.481 GPa, with tension positive, times the unstrained volume over the cell's own. The unstrained cell keeps a stress of 0.014 0.000 -0.009 -0.009 -0.002 -0.004 GPa, with tension positive and in the order xx, yy, zz, yz, xz, xy. All pressures, stresses and energies here are counted from the unstrained cell's. A gap is the least over the k-mesh and the two k-points at which an earlier k-mesh had its band edges, so an edge that moved elsewhere, or to another k-point that was equivalent before the strain, would be missed. The k-points are in the calculated cell's reciprocal vectors. A relaxation starts from a guess in the open learned potential PET-OMat, as far as that stays near the start, and DFT takes it to forces under 10 meV/Å, or 20 after eight points. One that doesn't get there may end by repeating its best geometry. For each point the listings have VASP's last cycle, its energy in eV and its stress, and then the largest force. The stress is in kbar, in the order xx, yy, zz, xy, yz, zx, and is positive in compression, so a tenth of the mean of the first three is a pressure in GPa. The unstrained cell's last point was:

```
DAV:  14    -0.531362989091E+03   -0.29104E-10   -0.41082E-10  3192   0.146E-04
   1 F= -.53136299E+03 E0= -.53136299E+03  d E =-.131467E-16
  in kB      -4.94355    -4.80532    -4.71595     0.03811     0.09497     0.01508
```

The levels, in eV, are:

```
on the mesh  k = 0.5000 0.0000 0.5000  highest filled -2.3856  lowest empty 1.7840
on the mesh  k = 0.0000 0.0000 0.0000  highest filled -2.3959  lowest empty 1.7674
at an edge   k = 0.4000 0.0000 0.5000  highest filled -2.3871  lowest empty 1.7863
at an edge   k = 0.0000 0.0000 0.0000  highest filled -2.3960  lowest empty 1.7675
```

The gap is 1.7674 − (-2.3856) = 4.1530 eV.

### Under pressure

At each pressure the cell and the atoms relax to the least enthalpy, E + PV. The cell keeps its atoms and whatever symmetry it has, so a transition that needs a larger or less symmetric one would not show. Space groups are those found within 0.01 Å.

At a target of 1.50 GPa the points were:

```
point 1
DAV:   9    -0.531271926170E+03   -0.21508E-05   -0.12057E-05  6064   0.298E-02
   1 F= -.53127193E+03 E0= -.53127193E+03  d E =-.396003E-53
  in kB       5.85283     5.66906     5.79831    -0.05250     0.05038    -0.05711
  largest force 35.3 meV/Å
point 2
DAV:  10    -0.531183518709E+03   -0.12191E-05   -0.51292E-06  4216   0.126E-02
   1 F= -.53118352E+03 E0= -.53118352E+03  d E =-.243919E-17
  in kB       9.45564     9.57265     9.56788    -0.03110     0.14049    -0.04996
  largest force 19.3 meV/Å
point 3
DAV:  10    -0.531154710068E+03    0.13265E-05   -0.28504E-06  3504   0.143E-02
   1 F= -.53115471E+03 E0= -.53115471E+03  d E =-.130652E-68
  in kB       9.98299    10.10158    10.25241     0.08000     0.11176     0.00347
  largest force 9.3 meV/Å
```

The last point's cell, positions and forces are:

```
  volume of cell :      657.07
      direct lattice vectors                 reciprocal lattice vectors
     4.872705143 -0.003103081 -0.004252669     0.205226768  0.000511235  0.001867231
    -0.029691268 11.919141906 -0.000020151     0.000082082  0.083898917  0.032830458
    -0.091907381 -4.427032487 11.313603258     0.000077143  0.000000342  0.088389930

 POSITION                                       TOTAL-FORCE (eV/Angst)
 -----------------------------------------------------------------------------------
      2.26891      2.49562      7.47692        -0.001945     -0.000529     -0.002070
      0.57562      4.08360      4.39256         0.004353      0.000130     -0.002678
      0.02671      7.07878      0.91139        -0.004369      0.001286      0.003031
      2.20069     10.13994      4.50089        -0.001689     -0.000666     -0.000373
      4.66999      8.69435      4.99033         0.000103     -0.000022     -0.000540
      3.17818      1.84368     10.07026         0.001380     -0.001784      0.001074
      4.72931      5.03254     11.04373         0.000748      0.004503      0.000684
      3.00138      7.84167      2.88420         0.002391     -0.000025     -0.002751
      0.75918      1.42801      5.45272         0.000381     -0.000779      0.000301
      3.10634     10.38300      2.06080        -0.000045      0.001511      0.000470
      2.32236     -2.63163      9.35662        -0.000511     -0.000764     -0.000583
      0.74227     -0.01652      1.22002        -0.000095      0.000069     -0.000949
      0.69879      2.71747      0.37343        -0.001173     -0.004495     -0.000828
      2.47328      3.26803      2.41933        -0.003249     -0.000319      0.001546
      4.69179     -1.34423      9.08680        -0.000935     -0.003879      0.000502
      0.52836      8.30176      7.46340         0.002177     -0.000766     -0.000357
      0.71781      5.64740      8.49980         0.000441      0.001938      0.002747
      3.16745      7.10706      7.92540        -0.000466      0.001977      0.000719
      3.11637     -0.58145     10.96618        -0.000259     -0.003523      0.005533
      0.52760      0.67683     10.51353         0.003903     -0.000747     -0.001975
      4.66863      6.32183      5.96338        -0.000355      0.001364      0.000593
      2.40312      7.51374      5.51459        -0.000871      0.000417      0.000711
      2.42655     -0.08750      8.53442        -0.003463     -0.000999      0.002265
      4.66347      1.03433      8.06604         0.000163     -0.002302     -0.004701
      3.23047     -2.38944      6.91845         0.001112      0.000955     -0.001150
      3.17953      1.03642      0.79722         0.000214     -0.000272     -0.000191
      2.24937      5.90934      1.34905        -0.001336      0.002446     -0.000225
      0.76534      6.71925      3.35411        -0.000373      0.002607      0.004119
      0.02998     -0.54957      3.95823        -0.002664      0.000817     -0.000125
      2.26365      0.64336      3.49334         0.000730     -0.001154     -0.000538
      2.31052      8.33370      0.45231         0.000686      0.002800     -0.005322
      0.73569      9.09757      2.33165         0.001490      0.004293     -0.001065
      0.76030     -0.94354      6.42830         0.000759     -0.000001      0.000423
      3.02618      0.23857      5.90423         0.001046     -0.001937     -0.001310
      0.76162      3.19447      9.43004         0.002655     -0.001167      0.003883
      2.95724      4.48112      8.99522         0.004613      0.000625      0.000511
      4.71269      2.10366      2.91844        -0.000996     -0.001566     -0.003312
      3.19810      2.87374      4.87634         0.001648     -0.000845      0.003063
     -0.01939      3.67167      7.02741        -0.004526     -0.001075      0.001772
      2.22983      4.87955      6.53962        -0.000994      0.001102     -0.002723
      4.66796      4.55646      1.98552        -0.003050      0.002310     -0.004603
      3.15985      5.25611      3.93682         0.001197     -0.000041      0.002291
      4.68872      7.76670     10.19835        -0.000076     -0.000181      0.000317
      2.25138      6.71489     10.62052        -0.000285      0.000136      0.000493
      3.91459      7.91341      6.46289        -0.001031     -0.001105      0.000033
      3.91226      0.25880      9.53713        -0.000036      0.007364     -0.002222
      1.51556     -0.16304      4.95536         0.000238      0.001378      0.000439
      1.51548      7.49427      1.88220         0.001578     -0.009093      0.000885
      1.48167      4.06431      7.99542        -0.001225      0.000242     -0.001518
      3.94759      3.68700      3.42018         0.001264     -0.000047      0.003323
      1.46621     -3.20437     10.93190         0.000876      0.003905      0.000070
      3.96440     10.95523      0.48634        -0.000127     -0.004094      0.000312
 -----------------------------------------------------------------------------------
    total drift:                                0.000884      0.002158     -0.001244
```

The levels, in eV, are:

```
on the mesh  k = 0.5000 0.0000 0.5000  highest filled -1.6957  lowest empty 2.3604
on the mesh  k = 0.0000 0.5000 0.0000  highest filled -1.7232  lowest empty 2.3542
at an edge   k = 0.4000 0.0000 0.5000  highest filled -1.6981  lowest empty 2.3652
at an edge   k = 0.0000 0.0000 0.0000  highest filled -1.7250  lowest empty 2.3543
```

The gap is 2.3542 − (-1.6957) = 4.0499 eV.

At a target of 4.00 GPa the points were:

```
point 1
DAV:   9    -0.530843679033E+03   -0.88258E-06   -0.20286E-05  7672   0.296E-02
   1 F= -.53084368E+03 E0= -.53084368E+03  d E =-.608565E-44
  in kB      25.73214    25.51320    25.56958    -0.04262     0.17157    -0.08090
  largest force 78.4 meV/Å
point 2
DAV:  10    -0.530494535221E+03   -0.14557E-05   -0.37699E-06  4136   0.134E-02
   1 F= -.53049454E+03 E0= -.53049454E+03  d E =-.190727E-17
  in kB      34.10559    33.93198    34.35999    -0.02673     0.28744    -0.11648
  largest force 42.3 meV/Å
point 3
DAV:   9    -0.530415287126E+03   -0.99033E-07   -0.48074E-06  3864   0.143E-02
   1 F= -.53041529E+03 E0= -.53041529E+03  d E =-.305592E-19
  in kB      34.64237    34.75507    34.84132     0.05302     0.13853     0.00693
  largest force 13.5 meV/Å
point 4
DAV:   7    -0.530418174853E+03   -0.72754E-06   -0.38063E-06  3760   0.181E-02
   1 F= -.53041817E+03 E0= -.53041817E+03  d E =-.291166E-18
  in kB      34.46602    34.58437    34.70435     0.06938     0.09128     0.00371
  largest force 4.5 meV/Å
```

The last point's cell, positions and forces are:

```
  volume of cell :      612.87
      direct lattice vectors                 reciprocal lattice vectors
     4.755549308 -0.004765312 -0.015727562     0.210289229  0.000594611  0.002413750
    -0.033172725 11.626626530  0.025914991     0.000196303  0.085935767  0.033318376
    -0.114984005 -4.293773497 11.075308333     0.000298163 -0.000200236  0.090216406

 POSITION                                       TOTAL-FORCE (eV/Angst)
 -----------------------------------------------------------------------------------
      2.21659      2.41441      7.31263        -0.000898      0.001366      0.001953
      0.58876      4.00009      4.32521        -0.003426     -0.000030      0.000155
     -0.01163      6.89809      0.88637         0.002947     -0.000975      0.000805
      2.12502      9.85704      4.42779        -0.000905      0.002069      0.001244
      4.55193      8.50902      4.85923        -0.000887      0.000376      0.001910
      3.07464      1.84723      9.88222         0.001121     -0.003190     -0.002742
     -0.12299      4.89975     10.80280        -0.001836      0.002354      0.000352
      2.95681      7.65289      2.85761        -0.002541      0.000236     -0.000081
      0.70809      1.43935      5.35759        -0.000182     -0.001079     -0.001171
      2.98157     10.12281      2.08363        -0.000454     -0.000211      0.000075
      2.28760     -2.53799      9.10791         0.000039      0.000670     -0.001267
      0.74486     -0.01391      1.21654        -0.000324      0.000359     -0.000147
      0.63608      2.68776      0.40434         0.001654     -0.002481     -0.000652
      2.36046      3.18993      2.36011         0.002895      0.001079     -0.000212
      4.59660     -1.33705      8.91062         0.001027      0.002439      0.002105
      0.53822      8.11850      7.34564        -0.003301     -0.000118     -0.000822
      0.67140      5.55992      8.34201         0.001040     -0.001394     -0.002089
      3.05898      6.92714      7.79514         0.000638     -0.000382     -0.003010
      2.97689     -0.58136     10.75294        -0.000323     -0.000200     -0.001052
      0.52691      0.69009     10.32036        -0.002997      0.001337     -0.000350
      4.56045      6.14544      5.83351        -0.000180      0.001465      0.001205
      2.29060      7.33607      5.40012         0.003563     -0.000404     -0.000793
      2.31322     -0.06749      8.33374         0.002453     -0.001096      0.000511
      4.54289      1.02521      7.86243        -0.001691     -0.001283      0.001819
      3.14273     -2.27253      6.76294         0.000463     -0.001173     -0.000658
      3.12197      1.02748      0.79233        -0.000024     -0.000511     -0.000373
      2.19689      5.73829      1.30919        -0.001022      0.002712      0.001772
      0.72725      6.55883      3.32855         0.001643      0.001005     -0.002158
     -0.02638     -0.52872      3.86196         0.004118     -0.000303      0.000364
      2.20851      0.65739      3.39542        -0.000522      0.000372      0.002762
      2.29287      8.16729      0.43838        -0.000068     -0.000591      0.001704
      0.67281      8.92112      2.28091        -0.001531     -0.001090     -0.001547
      0.71634     -0.92436      6.33177         0.000816     -0.000180     -0.001241
      2.97753      0.24844      5.79076        -0.003403      0.000723      0.000664
      0.72793      3.09914      9.26797         0.000493      0.000613     -0.000831
      2.90922      4.39488      8.83015        -0.002545     -0.001031     -0.000013
      4.59721      2.02318      2.84841        -0.000616      0.001498      0.002097
      3.09415      2.79493      4.81257         0.000530      0.000501     -0.002073
     -0.07476      3.58828      6.88144         0.003341      0.000493      0.000116
      2.17541      4.78930      6.37788        -0.000412     -0.000545      0.001499
      4.54353      4.48412      1.92282        -0.000887     -0.000195      0.001091
      3.05358      5.16966      3.87708         0.000631     -0.001435     -0.002063
      4.52039      7.59591      9.97175         0.000832      0.000468      0.000667
      2.14323      6.55517     10.39600         0.000467      0.000356      0.000431
      3.80669      7.73301      6.33775         0.000445     -0.001882      0.002306
      3.79642      0.26547      9.33789         0.003684     -0.001742     -0.002006
      1.46137     -0.14834      4.85313         0.000823     -0.000687     -0.003292
      1.47368      7.31934      1.85357        -0.002408      0.001554     -0.000238
      1.43229      3.98127      7.83586        -0.003244     -0.001787      0.000322
      3.83760      3.60243      3.35439         0.000592      0.001980      0.001791
      1.40201     -3.06275     10.68120        -0.000984      0.001087      0.002951
      3.86290     10.64502      0.50715         0.001357     -0.001118     -0.001789
 -----------------------------------------------------------------------------------
    total drift:                               -0.001035     -0.000212      0.000560
```

The levels, in eV, are:

```
on the mesh  k = 0.5000 0.0000 0.5000  highest filled -0.9264  lowest empty 2.9431
on the mesh  k = 0.0000 0.5000 0.0000  highest filled -0.9714  lowest empty 2.9396
at an edge   k = 0.4000 0.0000 0.5000  highest filled -0.9296  lowest empty 2.9470
at an edge   k = 0.0000 0.0000 0.0000  highest filled -0.9797  lowest empty 2.9410
```

The gap is 2.9396 − (-0.9264) = 3.8660 eV.

At a target of 7.00 GPa the points were:

```
point 1
DAV:   9    -0.530069873196E+03   -0.78147E-06   -0.15341E-05  6912   0.291E-02
   1 F= -.53006987E+03 E0= -.53006987E+03  d E =-.514107E-17
  in kB      51.00807    50.53629    50.67295    -0.05547     0.15989    -0.13015
  largest force 124.0 meV/Å
point 2
DAV:  10    -0.529498675672E+03   -0.12472E-05   -0.39075E-06  3928   0.136E-02
   1 F= -.52949868E+03 E0= -.52949868E+03  d E =-.325502E-26
  in kB      61.11671    60.86263    61.80413    -0.00488     0.50639    -0.25636
  largest force 48.7 meV/Å
point 3
DAV:   9    -0.529262708441E+03   -0.16026E-05   -0.18528E-05  6664   0.261E-02
   1 F= -.52926271E+03 E0= -.52926271E+03  d E =-.754697E-19
  in kB      64.74177    64.76764    64.86616     0.09460     0.14056     0.01451
  largest force 26.0 meV/Å
point 4
DAV:   7    -0.529285502759E+03    0.14790E-06   -0.23572E-05  8392   0.262E-02
   1 F= -.52928550E+03 E0= -.52928550E+03  d E =-.100335E-16
  in kB      64.57582    64.66640    64.78370     0.05998     0.11784     0.01790
  largest force 7.5 meV/Å
point 5
DAV:   7    -0.529309241715E+03    0.16407E-05   -0.14884E-05  6656   0.215E-02
   1 F= -.52930924E+03 E0= -.52930924E+03  d E =-.179847E-12
  in kB      63.46616    63.63458    63.72405     0.04791     0.12184     0.01234
  largest force 8.2 meV/Å
point 6
DAV:   8    -0.529289530511E+03   -0.54208E-06   -0.82256E-06  4696   0.157E-02
   1 F= -.52928953E+03 E0= -.52928953E+03  d E =-.180784E-67
  in kB      63.96593    64.15626    64.18875     0.04604     0.11797     0.01372
  largest force 8.1 meV/Å
```

The last point's cell, positions and forces are:

```
  volume of cell :      579.39
      direct lattice vectors                 reciprocal lattice vectors
     4.658034413 -0.002533666 -0.022963174     0.214696875  0.000499867  0.002794301
    -0.027205454 11.397264319  0.051464667     0.000213488  0.087588954  0.033641470
    -0.132063312 -4.184451364 10.895478594     0.000451484 -0.000412672  0.091628175

 POSITION                                       TOTAL-FORCE (eV/Angst)
 -----------------------------------------------------------------------------------
      2.17949      2.34764      7.19986         0.000566     -0.001033     -0.000409
      0.59784      3.94142      4.28164         0.000499     -0.000360      0.000445
      4.62759      6.76186      0.83681         0.000013      0.000702      0.000237
      2.07928      9.64342      4.38206         0.000473     -0.000012      0.000663
      4.46633      8.37043      4.77165        -0.000233     -0.000005     -0.000494
      2.98864      1.83965      9.74167        -0.000209      0.001959      0.001276
     -0.09288      4.81184     10.60942         0.001481     -0.000736     -0.001031
      2.91263      7.52732      2.84839         0.001190     -0.000769      0.000244
      0.66035      1.44757      5.29054        -0.000014     -0.000115     -0.000839
      2.86322      9.94421      2.10555        -0.001469      0.000543      0.001107
      2.28628     -2.47762      8.92639         0.000876     -0.000673      0.002714
      0.73781     -0.00402      1.20980        -0.000532      0.000057      0.000204
      0.58300      2.65177      0.44681         0.001392     -0.002415      0.000423
      2.27991      3.14500      2.30565         0.000270      0.000340      0.000832
     -0.10638     -1.33180      8.82999         0.001785     -0.004969     -0.000953
      0.55223      7.97643      7.26935        -0.000141      0.000454      0.001047
      0.63640      5.48971      8.21727        -0.000402      0.000281      0.000602
      2.97876      6.77909      7.69684        -0.000385      0.000211      0.000614
      2.85655     -0.58591     10.59269         0.003886      0.003180     -0.002934
      0.52585      0.70128     10.19230         0.000278     -0.001117     -0.000897
      4.48734      6.01525      5.73734         0.000295     -0.000222      0.000622
      2.21209      7.19893      5.31882        -0.000173     -0.000143     -0.000131
      2.24185     -0.06586      8.17997        -0.000410      0.000878     -0.000245
      4.46006      1.00955      7.72390         0.000758      0.000767     -0.001617
      3.07037     -2.18026      6.64750        -0.000339      0.000058     -0.000818
      3.06385      1.02007      0.78462         0.000901      0.000857      0.000564
      2.16578      5.62677      1.28310         0.000976     -0.001384     -0.000785
      0.69471      6.44836      3.30529        -0.000125     -0.001007      0.001752
      4.59398     -0.51554      3.76111         0.000294     -0.000156     -0.000909
      2.16315      0.68302      3.32694         0.000181      0.000013     -0.000326
      2.29514      8.05769      0.43982        -0.001046     -0.000866      0.000819
      0.60079      8.79302      2.23102         0.000975      0.000262      0.000357
      0.68303     -0.90778      6.25678         0.000144     -0.000139     -0.000084
      2.93590      0.26599      5.70654        -0.000074     -0.000227      0.000381
      0.69467      3.02416      9.14572        -0.000108      0.000062      0.001194
      2.86633      4.32073      8.72120        -0.000065     -0.000154     -0.000355
      4.50537      1.96865      2.80655         0.000057     -0.000249      0.000050
      2.99877      2.74722      4.75980        -0.000007     -0.000568      0.000351
      4.55006      3.51549      6.74571        -0.000866      0.000285     -0.000354
      2.14851      4.71368      6.26681         0.000152      0.000550     -0.000571
      4.45595      4.43843      1.88347         0.000355      0.000095     -0.000751
      2.97055      5.11353      3.82885        -0.000593      0.000060     -0.000155
      4.38977      7.45883      9.80522         0.000024     -0.001477      0.000356
      2.06338      6.43867     10.22925        -0.001661      0.000076     -0.001212
      3.72828      7.59394      6.25163        -0.000295     -0.000095      0.000627
      3.71043      0.26415      9.19773        -0.005604      0.001042      0.005655
      1.41897     -0.13106      4.77539        -0.000040      0.000199     -0.000209
      1.44154      7.19928      1.83337         0.000874      0.001702     -0.002040
      1.39656      3.91446      7.72017         0.000180      0.000780      0.000965
      3.75086      3.54587      3.30603        -0.000293     -0.000870     -0.001532
      1.34236     -2.94713     10.48303        -0.006064      0.003251     -0.004247
      3.78190     10.40437      0.53174         0.002271      0.001098     -0.000201
 -----------------------------------------------------------------------------------
    total drift:                                0.000247      0.006089      0.002916
```

The levels, in eV, are:

```
on the mesh  k = 0.5000 0.0000 0.5000  highest filled -0.2057  lowest empty 3.4072
on the mesh  k = 0.0000 0.5000 0.0000  highest filled -0.2622  lowest empty 3.4051
at an edge   k = 0.4000 0.0000 0.5000  highest filled -0.2080  lowest empty 3.4070
at an edge   k = 0.0000 0.0000 0.0000  highest filled -0.2728  lowest empty 3.4057
```

The gap is 3.4051 − (-0.2057) = 3.6108 eV.

Together, the points are:

| pressure (GPa) | volume (Å³/atom) | energy (meV/atom) | a, b, c (Å) | space group | gap (eV) | Hf–F (Å) | Mo–F (Å) |
| --- | --- | --- | --- | --- | --- | --- | --- |
| 0.000 | 13.572 | 0.00 | 5.0014, 12.1994, 12.4246 | P-1 | 4.153 | 2.0303 | 1.8309 |
| 1.529 | 12.636 | 4.01 | 4.8727, 11.9192, 12.1493 | P-1 | 4.050 | 2.0259 | 1.8292 |
| 4.013 | 11.786 | 18.17 | 4.7556, 11.6267, 11.8791 | P-1 | 3.866 | 2.0206 | 1.8268 |
| 6.997 | 11.142 | 39.87 | 4.6581, 11.3974, 11.6721 | P1 | 3.611 | 2.0160 | 1.8240 |

By 7.00 GPa the crystal's lengths have changed by -6.36% on average, and its mean bond lengths by -0.70% for Hf–F and -0.38% for Mo–F. The columns of bonds follow the same pairs of atoms at every pressure, those that at rest are within 1.2 times an atom's nearest distance and under 1 Å longer than the sum of the covalent radii, or else under 1.1 times that sum, counting only a cation's distances to anions. No kind of bond shortens nearly as much as the cell, so the volume is lost largely by bending or from the spaces between the polyhedra.

The Birch–Murnaghan equation of third order is P = (3K/2)(x⁷ − x⁵)[1 + (3/4)(K′ − 4)(x² − 1)], with x = (V₀/V)^(1/3). With V₀ held at 13.572 Å³/atom, a fit to 4 points gives K = 15.71 ± 0.01 GPa and K′ = 8.95 ± 0.01, where the error bars are the standard errors of the fit. It returns the pressures 0.000 1.528 4.014 6.997 GPa, and misses none by more than 0.001. A single crystal under pressure has the same stress everywhere, so K should equal Reuss's bound from the elastic tensor, which is 15.8 GPa.

The parabola through the three points nearest to zero pressure gives the gap a slope of -64.9 ± 1.3 meV/GPa. Against the logarithm of the volume the slope, which is the gap's deformation potential, is +0.84 ± 0.35 eV. The error bar is the largest change as further points join the fit.

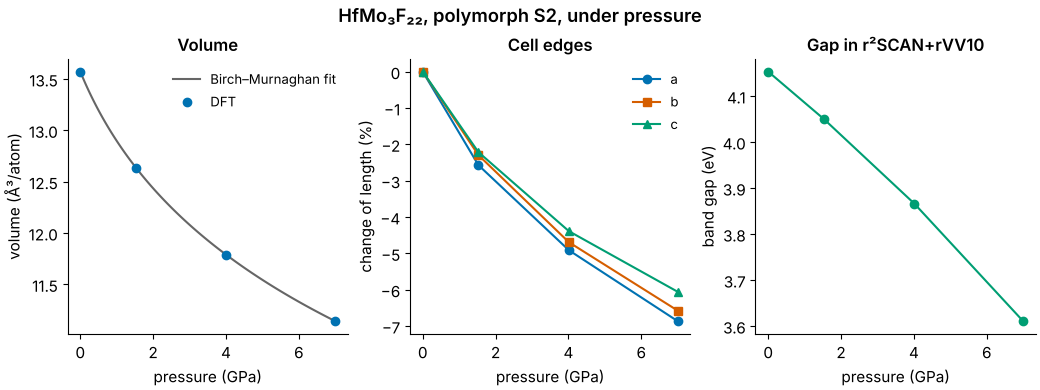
The volume of polymorph S2 against pressure (left), and the change in its cell's edges (middle) and its gap in DFT (right). That is the conventional P-1 cell of these runs, whose a, b and c at rest are 5.00, 12.20 and 12.42 Å. At 7.00 GPa the volume is 17.9% smaller than at rest.

### As a strained film

The (0 0 1) planes are the lattice's most widely spaced, with the normal (0.00, 0.00, 1.00), and are the one orientation tried for a film. That plane is stretched or squeezed equally in all directions, as a substrate would hold it, with a positive misfit for a stretch, while the atoms, the thickness and the tilt of the cell's third axis relax. The cell is bulk crystal, with no surface or interface.

At a misfit of -2.0% the points were:

```
point 1
DAV:  12    -0.531296637025E+03    0.14362E-05   -0.11067E-05  5752   0.175E-02
   1 F= -.53129664E+03 E0= -.53129664E+03  d E =-.125176E-38
  in kB       2.11503     1.10349    -6.07187    -0.42819     0.54270    -0.07354
  largest force 29.5 meV/Å
point 2
DAV:  11    -0.531302014820E+03    0.23840E-05   -0.75569E-06  4272   0.211E-02
   1 F= -.53130201E+03 E0= -.53130201E+03  d E =-.624591E-30
  in kB       2.01398     0.08206    -5.75233    -0.07539     0.12666    -0.08795
  largest force 43.9 meV/Å
point 3
DAV:  10    -0.531305363614E+03   -0.10163E-05   -0.54153E-06  4200   0.116E-02
   1 F= -.53130536E+03 E0= -.53130536E+03  d E =-.145400E-29
  in kB       2.47224     1.46764    -4.69014    -0.22166     0.08883     0.09291
  largest force 21.0 meV/Å
point 4
DAV:   9    -0.531305546543E+03   -0.12329E-05   -0.16000E-06  3368   0.819E-03
   1 F= -.53130555E+03 E0= -.53130555E+03  d E =-.389321E-30
  in kB       2.40578     1.45910    -4.76359    -0.31793     0.08598    -0.02360
  largest force 10.8 meV/Å
point 5
DAV:   8    -0.531305574647E+03   -0.22585E-05   -0.19588E-06  3392   0.937E-03
   1 F= -.53130557E+03 E0= -.53130557E+03  d E =-.175691E-30
  in kB       2.38142     1.36612    -4.84127    -0.30726     0.10218     0.01158
  largest force 4.2 meV/Å
```

The last point's cell, positions and forces are:

```
  volume of cell :      689.00
      direct lattice vectors                 reciprocal lattice vectors
     4.901373882 -0.000162661 -0.002130927     0.204025190  0.000398814  0.001724155
    -0.022496594 11.954668200 -0.103132727     0.000016826  0.083927968  0.032294583
    -0.090827850 -4.539750345 11.798063612     0.000036997  0.000733728  0.085042286

 POSITION                                       TOTAL-FORCE (eV/Angst)
 -----------------------------------------------------------------------------------
      2.28709      2.43500      7.75636         0.000670     -0.000394      0.000416
      0.56179      4.06536      4.51388        -0.000225      0.001293      0.000646
      0.02761      7.06924      0.93717        -0.000876      0.000049     -0.000858
      2.23835     10.13317      4.58233        -0.001049      0.001325     -0.000137
      4.69642      8.66236      5.18131        -0.001880     -0.000050      0.000357
      3.21343      1.77323     10.41273         0.000549     -0.000250     -0.001151
      4.73881      4.94595     11.46759         0.000402     -0.000937     -0.001078
      3.00245      7.86181      2.90461         0.000923      0.000488     -0.000019
      0.77581      1.38536      5.63261         0.001202     -0.001713      0.000822
      3.15269     10.44172      1.99786        -0.000263     -0.000757      0.000752
      2.31871     -2.76227      9.80599         0.000354      0.000711     -0.001099
      0.74289      0.00143      1.22416        -0.000362     -0.000309     -0.000328
      0.73310      2.73542      0.33660        -0.000343      0.000676      0.000746
      2.48080      3.24137      2.55396         0.000062     -0.000287     -0.000663
      4.71986     -1.43330      9.47482        -0.001082     -0.000711      0.002109
      0.52072      8.28019      7.65453        -0.000188     -0.001013     -0.002335
      0.74123      5.59553      8.77144        -0.001487     -0.000413     -0.001036
      3.19037      7.08409      8.12173         0.001350      0.000377     -0.001228
      3.16630     -0.63209     11.35124        -0.000570      0.001839     -0.000250
      0.54108      0.60983     10.86665        -0.000242     -0.000150      0.000566
      4.69376      6.28959      6.16822        -0.001384      0.001507     -0.001113
      2.43642      7.48317      5.68978         0.001095      0.001607      0.002191
      2.46771     -0.18538      8.89792         0.000261     -0.000642      0.000424
      4.70219      0.93429      8.41563         0.000519     -0.001633      0.001270
      3.23178     -2.45789      7.21844         0.001364     -0.000743      0.001279
      3.18863      1.05153      0.78895         0.000486     -0.000206     -0.000173
      2.25543      5.90397      1.38986         0.000074     -0.000978      0.000618
      0.76756      6.74266      3.38691        -0.000199      0.002157     -0.000457
      0.04988     -0.60402      4.14645         0.001195      0.001294      0.002291
      2.28211      0.59295      3.68131        -0.000546     -0.000644      0.001452
      2.30440      8.31024      0.45260         0.000336     -0.001430     -0.000218
      0.75043      9.11076      2.32921         0.001151      0.001239     -0.001519
      0.77233     -0.98719      6.61884         0.001180      0.000254     -0.001366
      3.03328      0.19140      6.11318        -0.001934     -0.001264     -0.002088
      0.78811      3.16055      9.71274        -0.001316     -0.001388     -0.001081
      2.98891      4.43422      9.25087        -0.000824      0.000083      0.000758
      4.72802      2.08159      3.03439         0.001373      0.000015      0.000849
      3.22758      2.85941      5.01022        -0.000739     -0.000778      0.000325
      0.00581      3.61079      7.29402         0.000470     -0.000948     -0.000839
      2.24084      4.81873      6.79588         0.000331      0.000060      0.000094
      4.68083      4.51743      2.09360         0.001210      0.001690      0.000587
      3.18100      5.24171      4.04859        -0.000950      0.000655     -0.000505
      4.73065      7.67957     10.58133         0.000311      0.000239      0.000273
      2.28509      6.63004     11.01582        -0.000639      0.000016      0.000350
      3.93768      7.88541      6.65548         0.000925     -0.000042     -0.001206
      3.94999      0.18129      9.90072        -0.000305     -0.003405      0.002529
      1.53292     -0.21004      5.14574        -0.001381      0.000430      0.000558
      1.51976      7.49622      1.90204         0.001663      0.003098     -0.001890
      1.50486      4.01092      8.26385        -0.001460     -0.001972     -0.001096
      3.96398      3.66603      3.54183         0.000475      0.002320      0.001170
      1.47804     -3.32267     11.39643        -0.000244      0.000012      0.000546
      3.99511     11.00404      0.40898         0.000557     -0.000377     -0.000240
 -----------------------------------------------------------------------------------
    total drift:                                0.000467      0.008395     -0.001287
```

The levels, in eV, are:

```
on the mesh  k = 0.5000 0.0000 0.5000  highest filled -2.1623  lowest empty 1.9484
on the mesh  k = 0.5000 0.5000 0.5000  highest filled -2.1644  lowest empty 1.9445
at an edge   k = 0.4000 0.0000 0.5000  highest filled -2.1632  lowest empty 1.9565
at an edge   k = 0.0000 0.0000 0.0000  highest filled -2.1817  lowest empty 1.9502
```

The gap is 1.9445 − (-2.1623) = 4.1068 eV.

At a misfit of +2.0% the points were:

```
point 1
DAV:  12    -0.531272563790E+03    0.16469E-05   -0.11068E-05  5640   0.197E-02
   1 F= -.53127256E+03 E0= -.53127256E+03  d E =-.331126E-32
  in kB      -8.37858    -7.99540    -2.50198     0.14550    -0.27182    -0.24245
  largest force 39.3 meV/Å
point 2
DAV:  11    -0.531301955317E+03    0.19354E-05   -0.61254E-06  4208   0.258E-02
   1 F= -.53130196E+03 E0= -.53130196E+03  d E =-.147011E-27
  in kB     -12.81443   -12.49169    -5.31426     0.91338    -1.68705     0.09216
  largest force 106.9 meV/Å
point 3
DAV:   9    -0.531310693885E+03   -0.38915E-06   -0.47129E-06  4000   0.174E-02
   1 F= -.53131069E+03 E0= -.53131069E+03  d E =-.679718E-27
  in kB      -9.91025    -9.14663    -4.15669     0.33118    -0.47542     0.02819
  largest force 26.7 meV/Å
point 4
DAV:   9    -0.531312328475E+03   -0.18129E-05   -0.13248E-05  6208   0.199E-02
   1 F= -.53131233E+03 E0= -.53131233E+03  d E =-.205678E-26
  in kB      -8.98672    -9.17116    -3.87953     0.00044     0.14277     0.16596
  largest force 37.6 meV/Å
point 5
DAV:   8    -0.531312954911E+03   -0.70649E-06   -0.40724E-06  3968   0.204E-02
   1 F= -.53131295E+03 E0= -.53131295E+03  d E =-.701317E-26
  in kB     -10.01396    -9.67427    -4.46922     0.10239     0.18656    -0.01514
  largest force 14.0 meV/Å
point 6
DAV:   8    -0.531312963450E+03   -0.22854E-05   -0.26496E-06  3456   0.875E-03
   1 F= -.53131296E+03 E0= -.53131296E+03  d E =-.844655E-26
  in kB     -10.35953    -9.95464    -4.86046     0.04950     0.10379    -0.03648
  largest force 8.6 meV/Å
```

The last point's cell, positions and forces are:

```
  volume of cell :      725.59
      direct lattice vectors                 reciprocal lattice vectors
     5.101091137  0.000619186 -0.002494638     0.196037316  0.000321074  0.001769510
    -0.021217979 12.438276429  0.093758834     0.000005851  0.080156842  0.031860122
    -0.095494220 -4.531868541 11.401740160     0.000042844 -0.000659076  0.087444305

 POSITION                                       TOTAL-FORCE (eV/Angst)
 -----------------------------------------------------------------------------------
      2.31609      2.73916      7.60337        -0.002435      0.002430      0.000253
      0.56539      4.25314      4.43871         0.000262      0.001970      0.000871
      0.10728      7.44280      0.98339         0.001403     -0.000101      0.001598
      2.29411     -1.74414      4.54019        -0.001042      0.002821      0.000836
      4.85882      9.09313      5.12019        -0.000725      0.000637      0.001024
      3.35579      1.92940     10.19450         0.000359     -0.000673     -0.001073
      4.88342      5.44946     11.21720        -0.000002      0.000259      0.000535
      3.11230      8.17709      2.93311        -0.001047      0.000942     -0.000388
      0.85729      1.47633      5.51561         0.000744     -0.002109     -0.001194
      3.34877     10.86688      2.12816         0.000118      0.000712     -0.000683
      2.35241     -2.69002      9.47848         0.000243     -0.000109      0.000212
      0.73675     -0.03216      1.21410        -0.000096      0.000648     -0.000255
      0.81750      2.73371      0.38637         0.000031      0.000475     -0.000210
      2.66604      3.45852      2.49222        -0.000755     -0.000401      0.000320
      4.83980     -1.26031      9.16403         0.000627     -0.000527      0.000203
      0.50057      8.68398      7.58094        -0.003371     -0.000551     -0.002697
      0.78700      5.90433      8.63563         0.003490     -0.005266     -0.001786
      3.35745      7.50890      8.06316         0.000405     -0.000108     -0.000507
      3.32378     -0.50771     11.09269        -0.001164      0.001305     -0.000791
      0.48717      0.74150     10.62259        -0.001346     -0.001723     -0.000990
      4.83553      6.71012      6.09019        -0.001699      0.004081     -0.000484
      2.57987      7.92669      5.65187         0.003746      0.000694      0.002721
      2.58349     -0.00123      8.67351         0.001188      0.000672     -0.000044
      4.83153      1.13979      8.18644         0.001185     -0.001513     -0.000081
      3.41877     -2.50733      6.96946         0.001362     -0.003627      0.000167
      3.29248      1.04044      0.79614        -0.000549      0.000841      0.000323
      2.33608      6.24836      1.41081         0.001472     -0.004168      0.001014
      0.86125      7.04068      3.41749        -0.000672      0.001075      0.000597
      0.08928     -0.49643      4.02750         0.003835      0.000144      0.002604
      2.33425      0.67662      3.54090        -0.000719      0.000166      0.001577
      2.37633      8.68503      0.51323         0.000576     -0.000530     -0.000790
      0.85974      9.44139      2.44126        -0.001400      0.002310      0.000209
      0.83398     -0.90826      6.48420         0.000671     -0.000465     -0.001071
      3.11216      0.25969      5.95299        -0.004005      0.000025     -0.002420
      0.81628      3.45193      9.56878         0.000831     -0.000175     -0.002564
      3.02619      4.72735      9.11177        -0.004540     -0.002892     -0.003616
      4.90527      2.28029      2.96306         0.003203     -0.006102      0.002390
      3.41720      3.04716      4.93847         0.000060      0.000216      0.001048
      0.02707      3.92566      7.16762         0.004743      0.001991      0.003103
      2.27599      5.13071      6.66324        -0.000049     -0.000187      0.000662
      4.87497      4.73491      2.03694        -0.000296     -0.000575     -0.000210
      3.37797      5.44153      4.00688        -0.003772      0.007753     -0.000525
      4.95978      8.21391     10.39216        -0.000093     -0.000487     -0.000445
      2.40392      7.13850     10.81117         0.000941      0.000874      0.000052
      4.10204      8.31200      6.59271        -0.000933      0.000973      0.001686
      4.08839      0.34189      9.65505         0.000823     -0.003799      0.002880
      1.59007     -0.12557      5.01216         0.001316     -0.001520     -0.003317
      1.60756      7.83770      1.95001        -0.002963      0.004954     -0.003917
      1.53843      4.31265      8.12621         0.001218     -0.004366      0.001682
      4.15435      3.87000      3.47786        -0.001648      0.003665      0.001967
      1.53557     -3.32941     11.05100         0.000924     -0.000355      0.000129
      4.16175     11.50955      0.55500        -0.000457     -0.000300     -0.000606
 -----------------------------------------------------------------------------------
    total drift:                               -0.010014      0.000183      0.005357
```

The levels, in eV, are:

```
on the mesh  k = 0.5000 0.0000 0.5000  highest filled -2.6283  lowest empty 1.5789
on the mesh  k = 0.0000 0.0000 0.0000  highest filled -2.6298  lowest empty 1.5555
at an edge   k = 0.4000 0.0000 0.5000  highest filled -2.6292  lowest empty 1.5825
at an edge   k = 0.0000 0.0000 0.0000  highest filled -2.6298  lowest empty 1.5555
```

The gap is 1.5555 − (-2.6283) = 4.1838 eV.

The stress that the unstrained cell keeps does work on any strain, which would favour one sign. So the strain energy is the energy less V₀ σ₀:ε, where ε is the whole strain of the relaxed cell. Together, the points are:

| misfit (%) | energy (meV/atom) | strain energy (meV/atom) | from the elastic tensor (meV/atom) | mean tension in the plane (GPa) | strain along the normal (%) | space group | gap (eV) |
| --- | --- | --- | --- | --- | --- | --- | --- |
| -2.0 | 1.10 | 1.13 | 1.04 | -0.686 | 1.66 | P-1 | 4.107 |
| 0.0 | 0.00 | 0.00 | 0.00 | 0.000 | 0.00 | P-1 | 4.153 |
| 2.0 | 0.96 | 0.94 | 1.04 | 0.541 | -1.18 | P1 | 4.184 |

The elastic tensor gives this plane a biaxial modulus M of 30.8 GPa, an energy of M e² per volume, and a strain along the normal of -0.67 e. The strain energies depart from that as the response stops being linear.

A strain can split a band edge or change which band it is, so the gap's slope is given for each side, from the unstrained point and the nearest other. For each 1% by which the misfit rises it is +23 meV when squeezed and +15 meV when stretched.

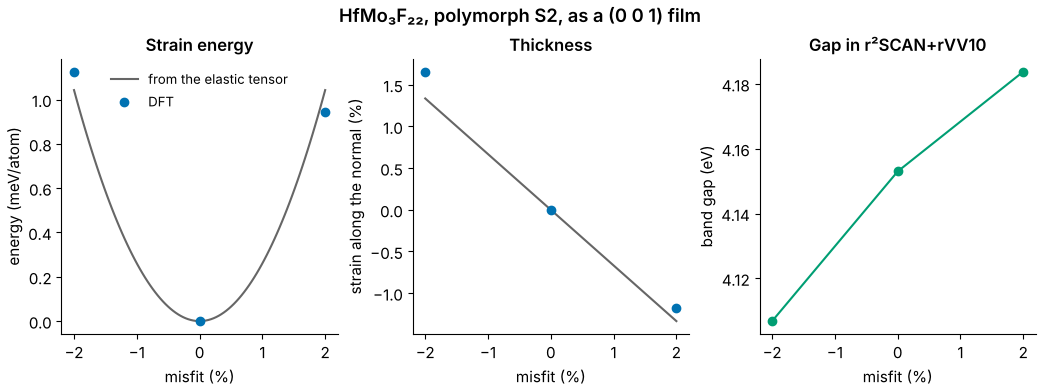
The strain energy of polymorph S2 when its (0 0 1) plane is stretched or squeezed equally in all directions (left), and its strain along the normal (middle) and its gap in DFT (right). The grey lines are what the elastic tensor predicts.

The gap's slope and its deformation potential come from the same points, yet the slope has a far tighter error bar. That one is probably small by chance.

### How far to trust it

The error bars are those of the fits, and leave out the functional's error and the effect of temperature. These runs follow this polymorph alone, in its own cell and symmetry, so they would miss most transitions. These gaps are those of r²SCAN+rVV10, which are usually too small, so their changes mean more than their sizes.
